# Growing a film: the amorphous limit and substrates: Ba5Mg4Br18, polymorph S1

The nominal charges in Ba5Mg4Br18 are Ba +2, Mg +2 and Br -1.

Five copies of S1, of 108 atoms each, were melted in the learned potential at 2000 K, which is superheated and no melting point, and held there for 8 ps. Each liquid was relaxed as it stood, and also cooled from 1500 to 400 K at 34.4 K/ps and then relaxed.

To melt it, the crystal was expanded and heated in steps. The slowest element's mean square displacement in each step, as the median of the five, and then in each held liquid over its second half:
```
1200 K  1.30 Å²
1600 K  3.78 Å²
2000 K  9.82 Å²
in the liquids: 15.6 9.1 9.4 11.0 12.1 Å²
```

Energies in meV/atom at 0 K. Strongest Bragg peak (S1 has 0.55; above 0.5 not counted as a glass). Share of the nominal anions bonded to another one.
```
melt  quench   E - E(S1)  V/V(S1)  Bragg peak  paired anions
   1  at once      +67.0     1.08        0.12           0.00
   2  at once      +71.3     1.08        0.11           0.00
   3  at once      +68.8     1.07        0.17           0.00
   4  at once      +59.1     1.07        0.18           0.00
   5  at once      +74.7     1.11        0.18           0.00
   1  cooled       +53.7     1.04        0.14           0.00
   2  cooled       +60.2     1.09        0.16           0.00
   3  cooled       +54.1     1.08        0.14           0.00
   4  cooled       +58.4     1.06        0.12           0.00
   5  cooled       +62.2     1.09        0.15           0.00
at once: 5 glasses, lowest +59.1, mean +68.2, standard deviation 5.8
cooled: 5 glasses, lowest +53.7, mean +57.7, standard deviation 3.7
```

The samples are small and were cooled in picoseconds, so a real amorphous film would lie lower, and the limit is an upper bound. The standard deviation is between melts, and leaves out the error of the potential. Only lattices were compared, with nothing calculated of the interface or of reactions at it. Matches in large cells often arise by chance.

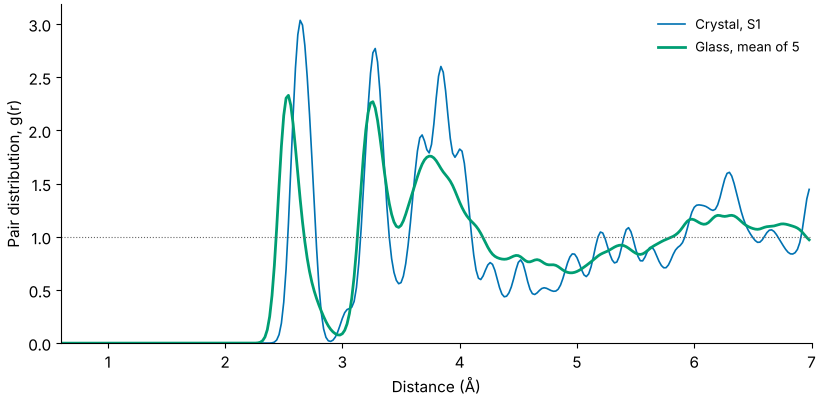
The pair distribution of all atoms in S1 and in the cooled glasses, broadened by 0.05 Å.

Each close polymorph's matches follow. Planes are indexed in the conventional cell on the first line, and a positive strain stretches the film.

```
S1: P1, a b c 6.999 8.142 15.677, angles 77.7 79.6 89.7, from DFT
substrate  face        film plane  cells, film:substrate  area (Å²)  film's strains (%)
Ge         (1 1 1)     (0 0 1)                       1:4       55.4  -0.96 -1.89
GaAs       (1 1 1)     (0 0 1)                       1:4       55.3  -1.04 -1.97
SiC        (0 0 0 1)   (0 0 1)                      2:14      114.6  +0.74 -0.21
AlN        (0 0 0 1)   (0 0 1)                      2:14      116.6  +1.64 +0.68
TiO2       (1 1 0)     (0 0 1)                       2:6      114.8  +1.79 -1.08
Al2O3      (0 0 0 1)   (0 0 1)                       2:6      117.2  +1.89 +0.93
substrates that match: 7 of 29, the first 6 shown
```

```
S4: P-1, a b c 9.069 9.568 9.947, angles 77.6 77.0 89.0, from DFT
substrate  face        film plane  cells, film:substrate  area (Å²)  film's strains (%)
InP        (0 0 1)     (0 0 1)                       1:5       86.6  +2.77 -2.84
Cu         (1 1 1)     (0 1 0)                      1:16       87.8  +2.84 -2.80
Pt         (1 1 1)     (1 0 0)                      1:14       93.6  +1.72 -1.06
CdTe       (1 1 1)     (0 1 1)                       1:6      110.6  +1.96 -0.85
substrates that match: 4 of 29
```

```
S2: P1, a b c 6.841 8.079 31.810, angles 94.6 90.8 90.5, from DFT
substrate  face        film plane  cells, film:substrate  area (Å²)  film's strains (%)
GaAs       (1 1 1)     (0 0 1)                       1:4       55.3  +1.22 -1.19
Ge         (1 1 1)     (0 0 1)                       1:4       55.4  +1.31 -1.11
CdTe       (1 1 1)     (0 0 1)                       2:6      110.6  +1.22 -1.19
substrates that match: 3 of 29
```

```
S5: P1, a b c 7.021 8.110 30.064, angles 87.2 86.8 89.6, from DFT
substrate  face        film plane  cells, film:substrate  area (Å²)  film's strains (%)
Ge         (1 1 1)     (0 0 1)                       1:4       55.4  -1.06 -1.71
GaAs       (1 1 1)     (0 0 1)                       1:4       55.3  -1.14 -1.79
SiC        (0 0 0 1)   (0 0 1)                      2:14      114.6  +0.63 -0.03
TiO2       (1 1 0)     (0 0 1)                       2:6      114.8  +1.48 -0.69
AlN        (0 0 0 1)   (0 0 1)                      2:14      116.6  +1.53 +0.86
Al2O3      (0 0 0 1)   (0 0 1)                       2:6      117.2  +1.79 +1.12
substrates that match: 7 of 29, the first 6 shown
```

```
S8: P1, a b c 7.040 8.059 30.113, angles 91.8 91.2 90.3, from DFT
substrate  face        film plane  cells, film:substrate  area (Å²)  film's strains (%)
Ge         (1 1 1)     (0 0 1)                       1:4       55.4  -0.71 -1.71
GaAs       (1 1 1)     (0 0 1)                       1:4       55.3  -0.79 -1.79
SiC        (0 0 0 1)   (0 0 1)                      2:14      114.6  +0.99 -0.03
TiO2       (1 1 0)     (0 0 1)                       2:6      114.8  +1.28 -0.15
CdTe       (1 1 1)     (0 0 1)                       2:6      110.6  -0.79 -1.79
AlN        (0 0 0 1)   (0 0 1)                      2:14      116.6  +1.89 +0.87
substrates that match: 7 of 29, the first 6 shown
```

```
S3: P1, a b c 7.884 14.316 15.819, angles 101.3 103.1 91.7, from DFT
substrate  face        film plane  cells, film:substrate  area (Å²)  film's strains (%)
GaP        (0 0 1)     (0 1 0)                       1:8      118.3  +0.31 -2.87
Si         (0 0 1)     (0 1 0)                       1:8      118.1  +0.22 -2.95
substrates that match: 2 of 29
```

```
S6: P-1, a b c 7.861 14.349 15.834, angles 102.3 103.6 91.5, from DFT
substrate  face        film plane  cells, film:substrate  area (Å²)  film's strains (%)
GaP        (0 0 1)     (0 1 0)                       1:8      118.3  +0.16 -2.34
Si         (0 0 1)     (0 1 0)                       1:8      118.1  +0.07 -2.42
CaF2       (0 0 1)     (0 1 0)                       1:8      117.2  -0.33 -2.81
substrates that match: 3 of 29
```

```
S7: P-1, a b c 6.848 8.453 30.318, angles 90.8 90.6 92.3, from DFT
substrate  face        film plane  cells, film:substrate  area (Å²)  film's strains (%)
AlN        (0 0 0 1)   (0 0 1)                      2:14      116.6  +2.14 -1.30
SiC        (0 0 0 1)   (0 0 1)                      2:14      114.6  +1.23 -2.17
substrates that match: 2 of 29
```

```
S19: P4/nnc, a b c 15.907 15.907 7.208, angles 90.0 90.0 90.0, from DFT
substrate  face        film plane  cells, film:substrate  area (Å²)  film's strains (%)
TiO2       (1 1 0)     (1 0 0)                       1:6      114.8  +1.48 -1.37
substrates that match: 1 of 29
```

Those substrates' conventional cells, in Å, as relaxed in r²SCAN+rVV10:
```
Ge       Fd-3m     5.654 5.654 5.654
GaAs     F-43m     5.649 5.649 5.649
SiC      P6_3mc    3.074 3.074 10.063
AlN      P6_3mc    3.101 3.101 4.969
TiO2     P4_2/mnm  4.583 4.583 2.951
Al2O3    R-3c      4.750 4.750 12.962
InP      F-43m     5.887 5.887 5.887
Cu       Fm-3m     3.561 3.561 3.561
Pt       Fm-3m     3.929 3.929 3.929
CdTe     F-43m     6.523 6.523 6.523
GaP      F-43m     5.439 5.439 5.439
Si       Fd-3m     5.434 5.434 5.434
CaF2     Fm-3m     5.413 5.413 5.413
```
